# Powder patterns and thermal motion: Sn5PbCO4, polymorph S52

DFT here is VASP in r²SCAN+rVV10.

The nominal charges in Sn5PbCO4 are Sn +2, Pb +2, C -4 and O -2.

The phonons here are calculated in the learned interatomic potential that was used for the structure search.

A powder pattern is how a laboratory would recognise the phase. The lines' places follow from the cell by Bragg's law, λ = 2d sin θ, and their strengths from the structure factor F = Σ f·exp(−2π² g·U·g)·exp(2πi g·r), summed over the atoms. Here g is the reciprocal vector of length 1/d, r an atom's place, U its tensor of mean square displacements, and f its scattering strength. For X-rays f starts at the atomic number and falls with sin θ/λ, and for neutrons it's a fixed length, which doesn't grow with the atomic number. Both come from standard tables for neutral, natural atoms. The wavelength is set to λ = 1.5406 Å (copper Kα₁) throughout.

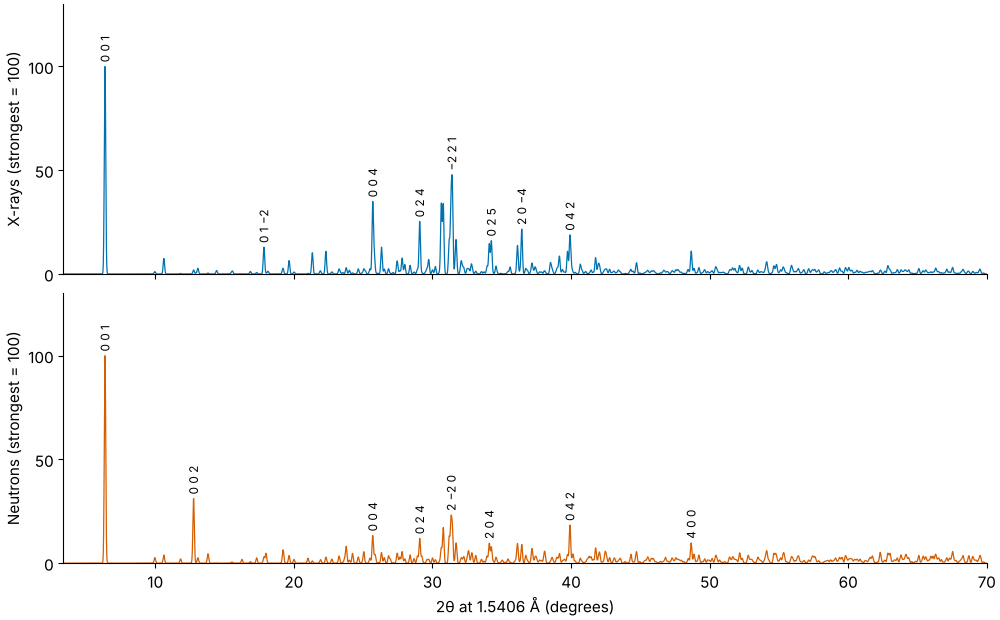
The calculated powder pattern of S52, for X-rays (top) and neutrons (bottom). Lines are given a full width of 0.12°, and some strong peaks are labelled, in the conventional cell of S52, by the reflection that adds the most at their top.

## Polymorph S52

DFT's static cell, in P1, has a = 7.476, b = 9.041 and c = 14.177 Å, with α = 77.0°, β = 87.1° and γ = 89.0°. The thermal strain comes from the learned potential's phonons in twelve strained cells. To first order it is the elastic compliance times Σ E·γ/V, where E is a mode's energy with its zero-point part, γ its Grüneisen tensor and V the volume. At 300 K that gives 0.25%, 0.43% and 0.30% along a, b and c. The cell then has a = 7.495, b = 9.080 and c = 14.221 Å, with α = 77.6°, β = 86.2° and γ = 88.9°, which is 1.1% larger in volume. The fractional coordinates are left as DFT's.

### Thermal motion

An atom of mass m has U = Σ E·e·e*/(m·ω²), averaged over the mesh's wave vectors and summed over the branches, where E is a mode's energy with its zero-point part and e the atom's part of its eigenvector. These come from the learned potential's harmonic phonons, on a mesh of 10×8×6. A finite mesh misses a little of the longest waves' motion. At 300 K the distinct sites have the following, in Å², with B = 8π²U for the mean.

| Element and Wyckoff letter | x | y | z | Least U | Middle | Greatest | Mean U | B |
| --- | --- | --- | --- | --- | --- | --- | --- | --- |
| C a | 0.7227 | 0.6581 | 0.0680 | 0.0125 | 0.0179 | 0.0206 | 0.0170 | 1.34 |
| C a | 0.6709 | 0.2271 | 0.9308 | 0.0106 | 0.0190 | 0.0207 | 0.0167 | 1.32 |
| C a | 0.0736 | 0.1449 | 0.0455 | 0.0115 | 0.0149 | 0.0214 | 0.0159 | 1.26 |
| C a | 0.1650 | 0.6552 | 0.0014 | 0.0116 | 0.0169 | 0.0225 | 0.0170 | 1.34 |
| O a | 0.6980 | 0.0841 | 0.9332 | 0.0114 | 0.0196 | 0.0278 | 0.0196 | 1.55 |
| O a | 0.6971 | 0.5427 | 0.0319 | 0.0113 | 0.0205 | 0.0507 | 0.0275 | 2.17 |
| O a | 0.5722 | 0.2636 | 0.9993 | 0.0148 | 0.0236 | 0.0375 | 0.0253 | 2.00 |
| O a | 0.2004 | 0.1737 | 0.0974 | 0.0138 | 0.0196 | 0.0379 | 0.0238 | 1.88 |
| O a | 0.7339 | 0.3282 | 0.8590 | 0.0135 | 0.0238 | 0.0364 | 0.0246 | 1.94 |
| O a | 0.7933 | 0.7820 | 0.0113 | 0.0118 | 0.0172 | 0.0190 | 0.0160 | 1.27 |
| O a | 0.3871 | 0.4121 | 0.1639 | 0.0149 | 0.0186 | 0.0401 | 0.0245 | 1.93 |
| O a | 0.5767 | 0.8200 | 0.8525 | 0.0150 | 0.0179 | 0.0216 | 0.0181 | 1.43 |
| O a | 0.1351 | 0.5161 | 0.9953 | 0.0117 | 0.0214 | 0.0419 | 0.0250 | 1.98 |
| O a | 0.0562 | 0.0054 | 0.0381 | 0.0119 | 0.0193 | 0.0320 | 0.0210 | 1.66 |
| O a | 0.1515 | 0.6794 | 0.0873 | 0.0130 | 0.0209 | 0.0280 | 0.0206 | 1.63 |
| O a | 0.6826 | 0.6620 | 0.1547 | 0.0153 | 0.0248 | 0.0588 | 0.0330 | 2.60 |
| O a | 0.2013 | 0.7555 | 0.9248 | 0.0152 | 0.0205 | 0.0318 | 0.0225 | 1.78 |
| O a | 0.9658 | 0.2482 | 0.0068 | 0.0146 | 0.0194 | 0.0326 | 0.0222 | 1.75 |
| O a | 0.4352 | 0.9009 | 0.0422 | 0.0135 | 0.0184 | 0.0198 | 0.0172 | 1.36 |
| O a | 0.8440 | 0.6183 | 0.8473 | 0.0144 | 0.0160 | 0.0242 | 0.0182 | 1.44 |
| Sn a | 0.8557 | 0.8513 | 0.8465 | 0.0121 | 0.0176 | 0.0235 | 0.0177 | 1.40 |
| Sn a | 0.3827 | 0.9623 | 0.8930 | 0.0109 | 0.0190 | 0.0202 | 0.0167 | 1.32 |
| Sn a | 0.1230 | 0.3795 | 0.1511 | 0.0141 | 0.0171 | 0.0224 | 0.0179 | 1.41 |
| Sn a | 0.6327 | 0.3269 | 0.1360 | 0.0138 | 0.0168 | 0.0195 | 0.0167 | 1.32 |
| Sn a | 0.6155 | 0.6543 | 0.6330 | 0.0180 | 0.0272 | 0.0380 | 0.0277 | 2.19 |
| Sn a | 0.1353 | 0.2408 | 0.4332 | 0.0213 | 0.0314 | 0.0324 | 0.0284 | 2.24 |
| Sn a | 0.8875 | 0.9499 | 0.5608 | 0.0220 | 0.0243 | 0.0413 | 0.0292 | 2.31 |
| Sn a | 0.6758 | 0.2955 | 0.4270 | 0.0245 | 0.0265 | 0.0293 | 0.0268 | 2.11 |
| Sn a | 0.9530 | 0.0075 | 0.3423 | 0.0216 | 0.0351 | 0.0538 | 0.0368 | 2.91 |
| Sn a | 0.1637 | 0.7239 | 0.6569 | 0.0158 | 0.0314 | 0.0322 | 0.0264 | 2.09 |
| Sn a | 0.4524 | 0.0837 | 0.3433 | 0.0195 | 0.0278 | 0.0503 | 0.0325 | 2.57 |
| Sn a | 0.0185 | 0.4354 | 0.8598 | 0.0141 | 0.0184 | 0.0243 | 0.0189 | 1.50 |
| Sn a | 0.5601 | 0.5797 | 0.8565 | 0.0148 | 0.0183 | 0.0258 | 0.0196 | 1.55 |
| Sn a | 0.6853 | 0.9551 | 0.0881 | 0.0117 | 0.0177 | 0.0198 | 0.0164 | 1.30 |
| Sn a | 0.2295 | 0.8713 | 0.1469 | 0.0158 | 0.0163 | 0.0197 | 0.0173 | 1.36 |
| Sn a | 0.4155 | 0.9758 | 0.5623 | 0.0215 | 0.0280 | 0.0330 | 0.0275 | 2.17 |
| Sn a | 0.6427 | 0.7864 | 0.4172 | 0.0204 | 0.0267 | 0.0362 | 0.0278 | 2.19 |
| Sn a | 0.4023 | 0.4474 | 0.5499 | 0.0247 | 0.0269 | 0.0340 | 0.0285 | 2.25 |
| Sn a | 0.9407 | 0.5009 | 0.5643 | 0.0218 | 0.0235 | 0.0350 | 0.0267 | 2.11 |
| Sn a | 0.1967 | 0.7510 | 0.4394 | 0.0177 | 0.0286 | 0.0339 | 0.0268 | 2.11 |
| Pb a | 0.6638 | 0.1854 | 0.6544 | 0.0262 | 0.0321 | 0.0469 | 0.0351 | 2.77 |
| Pb a | 0.9217 | 0.5652 | 0.3345 | 0.0214 | 0.0306 | 0.0369 | 0.0297 | 2.34 |
| Pb a | 0.1367 | 0.1997 | 0.6602 | 0.0221 | 0.0359 | 0.0391 | 0.0324 | 2.56 |
| Pb a | 0.4068 | 0.5326 | 0.3060 | 0.0208 | 0.0286 | 0.0343 | 0.0279 | 2.20 |

| T (K) | Mean U of C | Mean U of O | Mean U of Sn | Mean U of Pb |
| --- | --- | --- | --- | --- |
| 0 | 0.0033 | 0.0047 | 0.0022 | 0.0021 |
| 100 | 0.0067 | 0.0090 | 0.0084 | 0.0106 |
| 200 | 0.0116 | 0.0155 | 0.0163 | 0.0209 |
| 300 | 0.0167 | 0.0225 | 0.0243 | 0.0313 |
| 400 | 0.0218 | 0.0295 | 0.0324 | 0.0416 |
| 600 | 0.0321 | 0.0438 | 0.0485 | 0.0624 |
| 900 | 0.0478 | 0.0653 | 0.0727 | 0.0936 |

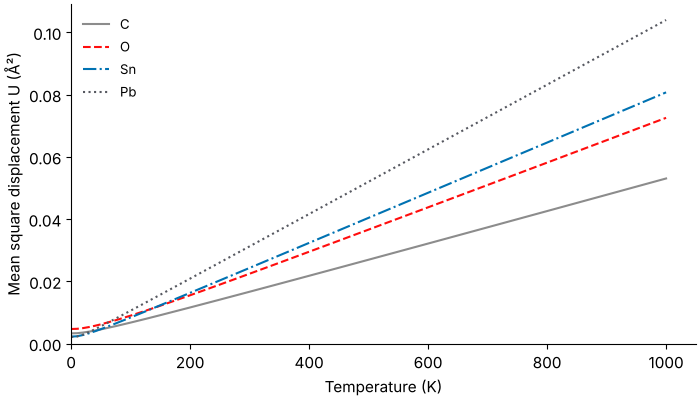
The harmonic mean square displacement along one direction in S52, averaged over directions and over each element's atoms. What remains at 0 K is zero-point motion.

### The strongest X-ray line, worked through

For 0 0 1, d = 13.8587 Å, so 2θ = 6.37° and sin θ/λ = 0.0361 per Å. Each element's sum is over its atoms in the calculated cell of 44, and holds their phases and thermal factors.

| Element | f (electrons) | Sum, real part | Imaginary part |
| --- | --- | --- | --- |
| C | 5.87 | 3.769 | 0.283 |
| O | 7.89 | 13.241 | 0.300 |
| Sn | 49.43 | −4.339 | 0.248 |
| Pb | 81.32 | −1.946 | 0.130 |

Adding f times each sum gives |F| = 247.6 electrons. The line's strength is |F|² times the number of equivalent reflections, 2, times the Lorentz and polarisation factor (1 + cos²2θ)/(sin²θ·cos θ) = 644.4. Neutrons have the same form without the factor 1 + cos²2θ.

### Lines

From 2θ = 3.1° to 70°, 258 distinct reflections reach 1% of the strongest for X-rays or for neutrons. These are the 150 strongest. Reflections that overlap are listed apart.

| h k l | d (Å) | 2θ (°) | Equivalents | X-ray F (electrons) | X-ray strength (strongest = 100) | Neutron F (fm) | Neutron strength (strongest = 100) |
| --- | --- | --- | --- | --- | --- | --- | --- |
| 0 0 1 | 13.8587 | 6.37 | 2 | 247.6 | 100.0 | 56.9 | 100.0 |
| 0 1 0 | 8.8668 | 9.97 | 2 | 40.8 | 1.1 | 14.5 | 2.7 |
| 0 1 1 | 8.3239 | 10.62 | 2 | 112.9 | 7.4 | 18.7 | 3.9 |
| 1 0 0 | 7.4780 | 11.82 | 2 | 23.0 | 0.2 | 15.0 | 2.0 |
| 0 0 2 | 6.9294 | 12.76 | 2 | 69.3 | 1.9 | 63.3 | 31.1 |
| 1 0 1 | 6.7660 | 13.07 | 2 | 83.7 | 2.7 | 18.8 | 2.6 |
| 1 0 −1 | 6.4106 | 13.80 | 2 | 35.2 | 0.4 | 26.1 | 4.5 |
| 0 1 2 | 6.1361 | 14.42 | 2 | 72.8 | 1.7 | 4.2 | 0.1 |
| −1 1 1 | 5.4485 | 16.26 | 2 | 16.9 | 0.1 | 19.3 | 1.8 |
| 1 −1 1 | 5.1176 | 17.31 | 2 | 56.4 | 0.7 | 24.5 | 2.6 |
| 0 1 −2 | 4.9670 | 17.84 | 2 | 238.2 | 11.5 | 26.6 | 2.8 |
| 1 0 −2 | 4.9268 | 17.99 | 2 | 39.1 | 0.3 | 34.6 | 4.7 |
| 0 0 3 | 4.6196 | 19.20 | 2 | 102.2 | 1.8 | 29.3 | 3.0 |
| −1 1 2 | 4.6099 | 19.24 | 2 | 79.7 | 1.1 | 33.9 | 4.0 |
| 0 2 1 | 4.5130 | 19.66 | 2 | 141.1 | 3.3 | 21.6 | 1.5 |
| 0 1 3 | 4.5130 | 19.66 | 2 | 137.3 | 3.1 | 25.5 | 2.1 |
| 0 2 0 | 4.4334 | 20.01 | 2 | 76.8 | 0.9 | 23.6 | 1.8 |
| 1 −1 2 | 4.2238 | 21.02 | 2 | 44.0 | 0.3 | 28.7 | 2.4 |
| 0 2 2 | 4.1620 | 21.33 | 2 | 269.7 | 10.2 | 19.4 | 1.1 |
| 0 2 −1 | 3.9818 | 22.31 | 2 | 288.0 | 10.6 | 23.3 | 1.4 |
| 1 2 1 | 3.9078 | 22.74 | 2 | 90.0 | 1.0 | 28.1 | 2.0 |
| −1 1 3 | 3.7572 | 23.66 | 2 | 21.1 | 0.1 | 29.8 | 2.1 |
| 2 0 0 | 3.7390 | 23.78 | 2 | 164.2 | 3.0 | 58.9 | 7.9 |
| 1 2 2 | 3.7044 | 24.00 | 2 | 128.9 | 1.8 | 25.4 | 1.4 |
| 2 0 1 | 3.6700 | 24.23 | 2 | 68.6 | 0.5 | 46.3 | 4.7 |
| 0 2 3 | 3.6090 | 24.65 | 2 | 153.4 | 2.4 | 37.3 | 3.0 |
| 2 0 −1 | 3.5528 | 25.04 | 2 | 155.0 | 2.4 | 51.6 | 5.5 |
| 0 1 4 | 3.4911 | 25.49 | 2 | 135.8 | 1.8 | 26.2 | 1.4 |
| 2 1 1 | 3.4664 | 25.68 | 2 | 215.3 | 4.4 | 31.5 | 2.0 |
| 0 0 4 | 3.4647 | 25.69 | 2 | 558.7 | 29.7 | 75.4 | 11.2 |
| 2 1 0 | 3.4504 | 25.80 | 2 | 303.1 | 8.7 | 27.2 | 1.5 |
| 2 −1 0 | 3.4401 | 25.88 | 2 | 79.6 | 0.6 | 34.4 | 2.3 |
| 2 0 2 | 3.3830 | 26.32 | 2 | 377.5 | 12.9 | 51.9 | 5.1 |
| −2 1 1 | 3.3576 | 26.53 | 2 | 162.4 | 2.3 | 37.7 | 2.6 |
| 2 −1 1 | 3.3202 | 26.83 | 2 | 167.2 | 2.4 | 39.1 | 2.8 |
| 1 1 −3 | 3.3050 | 26.96 | 2 | 54.3 | 0.3 | 32.7 | 1.9 |
| 1 1 4 | 3.2473 | 27.44 | 2 | 249.5 | 5.2 | 46.1 | 3.7 |
| 2 1 −1 | 3.2412 | 27.50 | 2 | 144.3 | 1.7 | 30.9 | 1.7 |
| 1 0 4 | 3.2240 | 27.65 | 2 | 134.2 | 1.5 | 40.8 | 2.9 |
| 2 0 −2 | 3.2053 | 27.81 | 2 | 308.2 | 7.6 | 57.2 | 5.6 |
| −1 2 3 | 3.1839 | 28.00 | 2 | 238.5 | 4.5 | 35.2 | 2.1 |
| 1 −2 2 | 3.1416 | 28.39 | 2 | 231.9 | 4.1 | 49.3 | 4.0 |
| −2 1 2 | 3.1111 | 28.67 | 2 | 110.1 | 0.9 | 36.8 | 2.2 |
| −1 1 4 | 3.0855 | 28.91 | 2 | 169.1 | 2.1 | 45.9 | 3.3 |
| 0 2 4 | 3.0681 | 29.08 | 2 | 569.7 | 23.8 | 86.3 | 11.6 |
| 2 −1 2 | 3.0523 | 29.24 | 2 | 80.5 | 0.5 | 45.5 | 3.2 |
| 0 1 −4 | 3.0151 | 29.60 | 2 | 187.1 | 2.5 | 33.7 | 1.7 |
| 2 0 3 | 3.0026 | 29.73 | 2 | 313.3 | 6.9 | 35.0 | 1.8 |
| 2 1 3 | 2.9760 | 30.00 | 2 | 170.1 | 2.0 | 41.4 | 2.5 |
| 0 3 0 | 2.9556 | 30.21 | 2 | 195.5 | 2.6 | 32.9 | 1.6 |
| 2 2 1 | 2.9156 | 30.64 | 2 | 713.8 | 33.3 | 70.8 | 7.1 |
| 0 2 −3 | 2.9025 | 30.78 | 2 | 710.4 | 32.7 | 107.1 | 16.1 |
| 2 2 0 | 2.8641 | 31.20 | 2 | 496.5 | 15.5 | 94.8 | 12.3 |
| 2 −2 0 | 2.8524 | 31.34 | 2 | 697.8 | 30.4 | 117.8 | 18.8 |
| −2 2 1 | 2.8442 | 31.43 | 2 | 753.2 | 35.2 | 86.0 | 10.0 |
| 2 2 2 | 2.8423 | 31.45 | 2 | 291.9 | 5.3 | 69.6 | 6.5 |
| 1 3 1 | 2.8232 | 31.67 | 2 | 352.9 | 7.6 | 47.2 | 3.0 |
| 2 0 −3 | 2.8188 | 31.72 | 2 | 425.9 | 11.0 | 76.3 | 7.7 |
| −2 1 3 | 2.7913 | 32.04 | 2 | 190.0 | 2.1 | 21.6 | 0.6 |
| −1 3 1 | 2.7874 | 32.08 | 2 | 271.5 | 4.4 | 39.6 | 2.0 |
| 1 3 0 | 2.7526 | 32.50 | 2 | 200.3 | 2.3 | 38.9 | 1.9 |
| 1 −2 3 | 2.7410 | 32.64 | 2 | 167.9 | 1.6 | 42.1 | 2.2 |
| 2 −1 3 | 2.7280 | 32.80 | 2 | 271.5 | 4.2 | 39.6 | 1.9 |
| −2 2 2 | 2.7243 | 32.85 | 2 | 107.6 | 0.7 | 49.4 | 3.0 |
| 1 1 5 | 2.7022 | 33.13 | 2 | 151.3 | 1.3 | 52.2 | 3.3 |
| 2 1 4 | 2.6410 | 33.92 | 2 | 145.4 | 1.1 | 37.4 | 1.6 |
| 1 3 3 | 2.6383 | 33.95 | 2 | 231.8 | 2.8 | 40.5 | 1.9 |
| 2 0 4 | 2.6272 | 34.10 | 2 | 525.2 | 14.3 | 90.4 | 9.5 |
| 0 2 5 | 2.6162 | 34.25 | 2 | 554.4 | 15.8 | 82.0 | 7.7 |
| 1 3 −1 | 2.5914 | 34.59 | 2 | 206.7 | 2.2 | 39.5 | 1.8 |
| 1 2 5 | 2.5196 | 35.60 | 2 | 265.5 | 3.3 | 21.1 | 0.5 |
| 2 2 −2 | 2.4870 | 36.09 | 2 | 180.1 | 1.5 | 50.7 | 2.7 |
| 0 2 −4 | 2.4835 | 36.14 | 2 | 524.9 | 12.6 | 79.8 | 6.6 |
| 2 0 −4 | 2.4634 | 36.44 | 2 | 691.7 | 21.5 | 93.6 | 9.0 |
| 2 2 4 | 2.4448 | 36.73 | 2 | 241.8 | 2.6 | 60.6 | 3.7 |
| 1 3 4 | 2.4369 | 36.85 | 2 | 196.8 | 1.7 | 35.2 | 1.2 |
| 3 1 1 | 2.4164 | 37.18 | 2 | 334.4 | 4.8 | 83.1 | 6.8 |
| 3 1 0 | 2.4023 | 37.41 | 2 | 269.8 | 3.1 | 50.5 | 2.5 |
| 3 −1 0 | 2.3971 | 37.49 | 2 | 164.4 | 1.1 | 44.5 | 1.9 |
| 3 −1 1 | 2.3636 | 38.04 | 2 | 31.9 | 0.0 | 45.9 | 2.0 |
| 3 1 2 | 2.3593 | 38.11 | 2 | 109.1 | 0.5 | 63.8 | 3.8 |
| 2 −2 3 | 2.3359 | 38.51 | 2 | 357.7 | 5.1 | 26.1 | 0.6 |
| 2 1 5 | 2.3297 | 38.62 | 2 | 204.4 | 1.7 | 28.0 | 0.7 |
| 0 0 6 | 2.3098 | 38.96 | 2 | 224.3 | 1.9 | 51.1 | 2.4 |
| −2 2 4 | 2.3050 | 39.05 | 2 | 232.6 | 2.1 | 39.8 | 1.4 |
| 2 0 5 | 2.2987 | 39.16 | 2 | 428.7 | 7.0 | 49.2 | 2.2 |
| 1 1 6 | 2.2973 | 39.18 | 2 | 189.4 | 1.4 | 45.6 | 1.9 |
| 2 1 −4 | 2.2867 | 39.37 | 2 | 220.3 | 1.8 | 28.2 | 0.7 |
| 0 4 1 | 2.2660 | 39.75 | 2 | 537.8 | 10.7 | 55.9 | 2.7 |
| 0 4 2 | 2.2565 | 39.92 | 2 | 550.7 | 11.1 | 131.3 | 15.0 |
| 0 2 6 | 2.2565 | 39.92 | 2 | 425.4 | 6.6 | 59.1 | 3.0 |
| 2 2 −3 | 2.2519 | 40.01 | 2 | 286.1 | 3.0 | 14.9 | 0.2 |
| 3 1 3 | 2.2447 | 40.14 | 2 | 122.1 | 0.5 | 68.0 | 4.0 |
| 2 3 −1 | 2.2172 | 40.66 | 2 | 220.4 | 1.7 | 27.6 | 0.6 |
| 1 3 5 | 2.2166 | 40.67 | 2 | 232.7 | 1.9 | 34.5 | 1.0 |
| 0 4 3 | 2.1903 | 41.18 | 2 | 19.4 | 0.0 | 46.5 | 1.8 |
| −2 1 5 | 2.1840 | 41.30 | 2 | 79.6 | 0.2 | 53.8 | 2.4 |
| 2 0 −5 | 2.1610 | 41.77 | 2 | 429.8 | 6.1 | 74.2 | 4.4 |
| −1 4 1 | 2.1598 | 41.79 | 2 | 187.0 | 1.2 | 55.7 | 2.5 |
| 0 2 −5 | 2.1518 | 41.95 | 2 | 326.7 | 3.5 | 42.4 | 1.4 |
| 2 3 4 | 2.1483 | 42.02 | 2 | 229.6 | 1.7 | 50.2 | 2.0 |
| −1 4 2 | 2.1454 | 42.08 | 2 | 229.5 | 1.7 | 58.1 | 2.7 |
| 1 4 0 | 2.1277 | 42.45 | 2 | 163.0 | 0.9 | 55.2 | 2.4 |
| 0 1 −6 | 2.1266 | 42.47 | 2 | 146.1 | 0.7 | 47.7 | 1.8 |
| 2 −2 4 | 2.1119 | 42.78 | 2 | 264.8 | 2.2 | 58.1 | 2.6 |
| 2 3 −2 | 2.0761 | 43.56 | 2 | 172.3 | 0.9 | 51.8 | 2.0 |
| 1 2 −5 | 2.0420 | 44.33 | 2 | 175.8 | 0.9 | 53.6 | 2.1 |
| 2 0 6 | 2.0243 | 44.73 | 2 | 408.3 | 4.7 | 79.4 | 4.5 |
| 0 0 7 | 1.9798 | 45.79 | 2 | 221.4 | 1.3 | 55.8 | 2.1 |
| 3 −1 4 | 1.9749 | 45.91 | 2 | 197.0 | 1.0 | 50.9 | 1.8 |
| 1 2 7 | 1.9389 | 46.82 | 2 | 131.5 | 0.4 | 52.9 | 1.8 |
| 2 3 −3 | 1.9209 | 47.28 | 2 | 208.2 | 1.1 | 54.6 | 1.9 |
| −1 2 7 | 1.8767 | 48.47 | 2 | 213.2 | 1.1 | 56.1 | 2.0 |
| 4 0 0 | 1.8695 | 48.67 | 2 | 539.9 | 6.9 | 108.6 | 7.3 |
| 4 0 1 | 1.8688 | 48.69 | 2 | 415.6 | 4.1 | 58.7 | 2.1 |
| −1 4 5 | 1.8620 | 48.87 | 2 | 261.2 | 1.6 | 54.4 | 1.8 |
| 0 4 −3 | 1.8497 | 49.22 | 2 | 263.2 | 1.6 | 49.8 | 1.5 |
| 0 1 −7 | 1.8496 | 49.22 | 2 | 216.2 | 1.1 | 54.2 | 1.8 |
| 4 −1 1 | 1.8165 | 50.18 | 2 | 222.8 | 1.1 | 56.5 | 1.9 |
| −4 1 1 | 1.8077 | 50.44 | 2 | 350.9 | 2.7 | 71.5 | 3.0 |
| 2 −4 2 | 1.7682 | 51.65 | 2 | 290.0 | 1.7 | 62.5 | 2.2 |
| 2 4 5 | 1.7626 | 51.83 | 2 | 298.3 | 1.8 | 46.7 | 1.2 |
| −1 5 1 | 1.7528 | 52.14 | 2 | 309.2 | 1.9 | 51.2 | 1.4 |
| 2 4 −2 | 1.7466 | 52.34 | 2 | 303.9 | 1.8 | 54.8 | 1.6 |
| −2 4 5 | 1.6932 | 54.12 | 2 | 493.3 | 4.5 | 96.2 | 4.8 |
| 0 2 −7 | 1.6786 | 54.63 | 2 | 419.0 | 3.2 | 88.3 | 4.0 |
| −1 2 8 | 1.6753 | 54.75 | 2 | 262.3 | 1.2 | 74.1 | 2.8 |
| 2 −4 3 | 1.6728 | 54.84 | 2 | 451.1 | 3.6 | 65.4 | 2.2 |
| 2 4 6 | 1.6605 | 55.28 | 2 | 327.9 | 1.9 | 62.5 | 2.0 |
| 3 3 −3 | 1.6580 | 55.37 | 2 | 311.8 | 1.7 | 84.7 | 3.6 |
| 2 4 −3 | 1.6434 | 55.90 | 2 | 443.2 | 3.4 | 68.8 | 2.3 |
| 3 3 6 | 1.6299 | 56.41 | 2 | 329.5 | 1.8 | 66.6 | 2.1 |
| −4 2 4 | 1.5555 | 59.37 | 2 | 396.2 | 2.4 | 69.4 | 2.1 |
| 4 2 −3 | 1.5453 | 59.80 | 2 | 388.1 | 2.2 | 72.2 | 2.3 |
| 0 0 9 | 1.5399 | 60.03 | 2 | 379.5 | 2.1 | 50.5 | 1.1 |
| 2 0 −8 | 1.5345 | 60.26 | 2 | 335.3 | 1.6 | 57.4 | 1.4 |
| −2 4 7 | 1.4894 | 62.29 | 2 | 215.3 | 0.6 | 67.5 | 1.9 |
| 4 2 6 | 1.4880 | 62.35 | 2 | 254.2 | 0.9 | 71.0 | 2.1 |
| −4 2 5 | 1.4774 | 62.85 | 2 | 440.9 | 2.6 | 84.2 | 2.9 |
| 1 5 7 | 1.4754 | 62.95 | 2 | 304.1 | 1.2 | 62.6 | 1.6 |
| 5 −1 0 | 1.4738 | 63.02 | 2 | 231.8 | 0.7 | 65.7 | 1.8 |
| 4 2 −4 | 1.4631 | 63.54 | 2 | 353.3 | 1.6 | 76.0 | 2.3 |
| 4 4 2 | 1.4578 | 63.79 | 2 | 282.2 | 1.0 | 70.2 | 2.0 |
| −4 4 1 | 1.4317 | 65.10 | 2 | 427.3 | 2.2 | 90.8 | 3.2 |
| 2 6 1 | 1.4007 | 66.72 | 2 | 205.4 | 0.5 | 65.7 | 1.6 |
| −2 6 2 | 1.3937 | 67.10 | 2 | 372.6 | 1.6 | 70.0 | 1.8 |
| 0 6 −2 | 1.3859 | 67.53 | 2 | 349.7 | 1.4 | 77.9 | 2.2 |
| 0 0 10 | 1.3859 | 67.53 | 2 | 355.6 | 1.4 | 81.1 | 2.4 |
| 2 2 −8 | 1.3724 | 68.29 | 2 | 351.3 | 1.4 | 81.3 | 2.4 |
| 4 1 −6 | 1.3651 | 68.70 | 2 | 175.8 | 0.3 | 66.7 | 1.6 |

## Limits

As a test, six supercells were drawn from the harmonic phonons' own distribution of displacements, with zero-point motion. This is the rms force that the harmonic constants miss in them, as a share of the whole, at the first of 100, 300 and 600 K where it passes 40%. The test's supercell is smaller than the phonons', and has harmonic constants of its own. A large share need not shift an element's mean frequency much.

| T (K) | All atoms of S52 | C | O | Sn | Pb |
| --- | --- | --- | --- | --- | --- |
| 300 | 32% | 25% | 35% | 39% | 42% |
| 600 | 51% | 33% | 56% | 57% | 59% |

Texture, absorption, anomalous scattering and diffuse scattering are left out. In S52 51% of the rms force at 600 K isn't harmonic, so its values at that temperature and above are rough. For Pb in S52 42% of the rms force isn't harmonic at 300 K, so that element's motion is rough from there. No separate long-range electric term is added to the phonons, so the splitting of longitudinal from transverse optical modes is missing at Γ and rough near it.


DFT did not finish relaxing S52, so its peaks' angles, and their shifts in the learned potential's cell, are for a cell that isn't
  at DFT's minimum.